# The orderings of Li4Fe2SnBr14 on framework F3

The nominal charges in Li4Fe2SnBr14 are Li +1, Fe +3, Sn +4 and Br -1. This lists ways in which its elements can be arranged on one framework, each relaxed, atoms and cell together. These energies come from a learned interatomic potential, not from DFT, and are for static structures at zero pressure.

Framework F3 was taken from state S18. In its cell of 42 atoms, Li and Fe share sites, which gives 495 arrangements. With the shared sites taken as alike it has space group C2/m, and 4 symmetry operations map the cell on itself. Symmetry leaves 135 distinct ones, and all were relaxed. In 2 the atoms left the framework as they relaxed.

The mean cell, in Å and degrees: a 7.660, b 10.551, c 13.872, α 79.0, β 82.1, γ 89.9
Its other atoms, in fractional coordinates:
Sn 0.750 0.250 0.499
Sn 0.250 0.750 0.499
Br 0.956 0.214 0.639
Br 0.759 0.494 0.502
Br 0.240 0.504 0.501
Br 0.974 0.716 0.637
Br 0.042 0.786 0.365
Br 0.828 0.569 0.217
Br 0.314 0.577 0.216
Br 0.115 0.856 0.068
Br 0.104 0.365 0.070
Br 0.903 0.639 0.929
Br 0.884 0.149 0.928
Br 0.687 0.430 0.781
Br 0.173 0.431 0.781
Br 0.026 0.282 0.365
Br 0.455 0.714 0.637
Br 0.258 0.995 0.502
Br 0.742 0.004 0.502
Br 0.477 0.216 0.638
Br 0.541 0.285 0.365
Br 0.327 0.066 0.218
Br 0.814 0.071 0.219
Br 0.611 0.351 0.070
Br 0.597 0.863 0.067
Br 0.396 0.137 0.925
Br 0.392 0.647 0.926
Br 0.188 0.926 0.784
Br 0.670 0.930 0.784
Br 0.526 0.781 0.365
The shared sites:
1 0.961 0.460 0.659
2 0.039 0.540 0.341
3 0.828 0.328 0.192
4 0.104 0.606 0.075
5 0.894 0.392 0.930
6 0.174 0.670 0.807
7 0.461 0.960 0.656
8 0.541 0.039 0.341
9 0.326 0.829 0.193
10 0.608 0.109 0.075
11 0.391 0.891 0.929
12 0.672 0.179 0.806

Each line gives the elements on the shared sites in that order, the space group before relaxing if it isn't P1, the number of arrangements that symmetry makes the same as this one, the relaxed volume in Å³/atom, and the energy in meV per atom above the lowest state of Li4Fe2SnBr14 that the search found. These are the 100 lowest of the 135, in no order.

Li Li Li Li Li Li Fe Li Li Fe Fe Fe, ×4, 25.91, +67.4
Fe Li Fe Li Li Fe Li Li Li Li Li Fe, ×4, 26.08, +66.8
Fe Li Fe Li Li Li Fe Li Li Li Fe Li, ×4, 26.56, +65.4
Li Li Li Li Fe Fe Fe Li Li Fe Li Li, ×4, 25.74, +48.4
Li Fe Li Li Li Fe Fe Li Li Fe Li Li, ×4, 26.01, +65.3
Li Fe Li Li Li Li Li Li Li Fe Fe Fe, ×4, 25.63, +42.6
Fe Li Fe Fe Li Li Fe Li Li Li Li Li, ×4, 25.85, +66.9
Li Li Li Fe Li Fe Li Li Li Fe Fe Li, ×4, 25.43, +18.0
Li Li Fe Li Li Li Li Fe Li Li Fe Fe, ×4, 25.79, +49.8
Fe Li Fe Li Li Li Fe Li Li Fe Li Li, ×4, 25.87, +67.0
Fe Li Fe Li Fe Li Li Li Li Fe Li Li, ×4, 25.69, +65.2
Li Li Fe Li Li Fe Li Li Fe Li Li Fe, C2/m, ×1, 25.55, +20.3
Li Li Fe Li Li Li Li Li Li Fe Fe Fe, ×4, 25.60, +38.7
Li Li Fe Li Li Fe Fe Li Li Fe Li Li, ×4, 25.73, +47.0
Li Li Li Fe Li Fe Li Fe Li Fe Li Li, ×4, 25.63, +37.8
Li Li Fe Fe Li Li Li Li Li Fe Li Fe, ×4, 25.48, +32.2
Li Fe Fe Li Li Fe Li Li Li Fe Li Li, ×4, 25.92, +51.0
Fe Li Li Fe Li Li Li Li Li Fe Fe Li, ×4, 25.43, +13.8
Li Li Fe Fe Li Fe Fe Li Li Li Li Li, ×4, 25.79, +65.4
Li Li Fe Fe Li Li Li Li Li Li Fe Fe, P-1, ×2, 25.46, +29.3
Li Li Fe Fe Fe Fe Li Li Li Li Li Li, P-1, ×2, 25.69, +45.9
Li Fe Fe Fe Li Fe Li Li Li Li Li Li, ×4, 25.74, +77.5
Li Li Fe Li Li Fe Fe Li Li Li Fe Li, ×4, 26.17, +56.0
Li Fe Fe Li Li Li Fe Li Li Fe Li Li, ×4, 26.02, +74.8
Li Li Fe Fe Li Li Li Li Li Fe Fe Li, ×4, 25.45, +25.9
Li Li Li Fe Li Li Fe Fe Li Fe Li Li, ×4, 25.86, +49.6
Li Li Li Li Li Fe Li Fe Li Fe Li Fe, ×4, 25.66, +62.1
Li Li Li Li Li Li Fe Fe Li Fe Fe Li, P-1, ×2, 25.94, +76.6
Li Li Fe Li Fe Li Fe Li Li Fe Li Li, ×4, 25.66, +43.2
Li Fe Li Fe Li Li Li Fe Li Fe Li Li, C2, ×2, 27.08, +62.1
Fe Li Li Li Li Li Li Li Li Fe Fe Fe, ×4, 25.75, +57.4
Li Li Li Li Li Fe Li Fe Li Li Fe Fe, ×4, 25.83, +52.5
Li Li Fe Li Li Fe Fe Li Li Li Li Fe, ×4, 26.59, +62.0
Fe Li Li Li Li Fe Fe Li Li Fe Li Li, ×4, 25.97, +77.0
Fe Li Li Li Fe Fe Li Li Li Fe Li Li, ×4, 25.85, +54.6
Li Li Fe Li Fe Fe Li Li Li Li Li Fe, ×4, 25.61, +53.1
Li Fe Fe Li Li Li Fe Li Li Li Fe Li, ×4, 26.10, +75.0
Fe Fe Li Li Li Fe Li Li Li Fe Li Li, ×4, 26.13, +64.9
Li Fe Fe Li Li Fe Li Li Li Li Li Fe, ×4, 26.01, +51.3
Li Li Li Fe Li Li Fe Fe Li Li Fe Li, ×4, 25.82, +61.8
Li Li Fe Fe Li Li Li Fe Li Fe Li Li, ×4, 26.03, +56.8
Li Li Li Fe Li Li Fe Li Li Fe Fe Li, ×4, 25.51, +30.6
Fe Li Fe Fe Li Fe Li Li Li Li Li Li, ×4, 25.81, +68.5
Li Li Li Fe Li Fe Li Li Li Fe Li Fe, C2, ×2, 25.45, +16.2
Li Fe Li Li Fe Li Fe Li Li Fe Li Li, P-1, ×2, 25.73, +47.3
Li Li Li Fe Fe Li Li Li Li Fe Fe Li, C2/m, ×1, 25.31, +0.7
Li Fe Li Fe Li Li Li Li Li Fe Fe Li, ×4, 25.54, +29.6
Li Li Li Li Li Fe Li Li Li Fe Fe Fe, ×4, 25.65, +38.3
Fe Li Fe Li Li Fe Li Li Li Fe Li Li, ×4, 25.76, +48.6
Li Li Li Fe Li Fe Li Li Li Li Fe Fe, ×4, 25.65, +38.2
Fe Li Li Li Li Fe Li Li Li Fe Fe Li, ×4, 25.72, +47.6
Li Li Fe Li Li Fe Li Li Li Li Fe Fe, ×4, 25.65, +31.1
Li Fe Li Li Li Fe Li Fe Li Li Li Fe, C2, ×2, 27.21, +63.3
Li Li Fe Fe Li Fe Li Li Li Li Li Fe, ×4, 25.57, +32.6
Li Li Fe Fe Li Li Fe Li Li Li Fe Li, ×4, 25.66, +49.2
Fe Li Li Fe Li Fe Li Li Li Fe Li Li, ×4, 25.58, +35.1
Li Li Fe Fe Fe Li Li Li Li Fe Li Li, ×4, 25.59, +26.4
Li Li Fe Fe Li Li Fe Li Li Fe Li Li, ×4, 25.59, +32.7
Fe Li Li Fe Li Fe Li Li Li Li Fe Li, ×4, 25.80, +58.5
Li Li Fe Li Li Li Fe Li Li Fe Fe Li, ×4, 25.69, +50.0
Li Li Fe Li Li Fe Li Li Li Fe Li Fe, ×4, 25.55, +33.5
Li Fe Fe Fe Li Li Li Li Li Fe Li Li, ×4, 25.98, +54.8
Li Li Li Li Fe Fe Li Li Li Li Fe Fe, C2, ×2, 25.83, +45.1
Li Fe Li Fe Li Li Fe Li Li Li Fe Li, P-1, ×2, 25.85, +73.4
Fe Li Fe Li Li Li Li Li Li Fe Li Fe, ×4, 25.81, +68.8
Li Li Li Li Li Fe Fe Li Li Li Fe Fe, ×4, 26.42, +77.2
Li Li Fe Li Li Fe Li Fe Li Li Li Fe, ×4, 25.91, +51.8
Li Li Fe Fe Li Li Fe Fe Li Li Li Li, ×4, 26.13, +74.4
Li Fe Li Li Li Fe Li Li Li Li Fe Fe, ×4, 25.83, +52.3
Li Fe Li Li Li Fe Li Li Li Fe Li Fe, ×4, 25.75, +41.2
Li Fe Li Li Li Li Fe Li Li Fe Fe Li, ×4, 25.69, +63.7
Li Fe Li Fe Li Li Fe Li Li Fe Li Li, ×4, 25.68, +49.2
Li Li Li Li Fe Li Fe Li Li Fe Fe Li, ×4, 25.55, +30.7
Fe Li Fe Li Li Li Li Li Li Li Fe Fe, ×4, 26.14, +51.0
Li Li Li Li Li Fe Fe Li Li Fe Li Fe, ×4, 25.61, +67.5
Fe Li Fe Fe Li Li Li Li Li Fe Li Li, ×4, 25.63, +34.3
Li Li Li Fe Li Fe Fe Li Li Li Fe Li, ×4, 25.89, +65.8
Fe Li Fe Li Li Li Li Li Li Fe Fe Li, ×4, 25.62, +35.6
Li Li Li Li Li Fe Fe Li Li Fe Fe Li, ×4, 25.90, +56.0
Li Fe Li Fe Li Fe Li Li Li Fe Li Li, ×4, 25.55, +46.7
Li Li Li Fe Li Li Li Li Li Fe Fe Fe, ×4, 25.43, +17.9
Fe Li Fe Fe Li Li Li Li Li Li Fe Li, ×4, 25.62, +36.0
Li Li Li Fe Li Fe Fe Li Li Fe Li Li, ×4, 25.59, +34.7
Fe Li Li Fe Li Li Fe Li Li Fe Li Li, C2, ×2, 25.60, +38.1
Li Li Li Fe Li Fe Fe Fe Li Li Li Li, ×4, 26.21, +77.8
Li Li Fe Fe Li Fe Li Li Li Li Fe Li, ×4, 25.61, +36.2
Li Fe Fe Li Li Li Li Li Li Li Fe Fe, ×4, 25.74, +46.9
Fe Fe Li Li Li Li Li Li Li Fe Fe Li, P-1, ×2, 25.82, +46.0
Li Li Fe Li Fe Fe Fe Li Li Li Li Li, ×4, 25.82, +69.8
Fe Li Li Li Li Li Fe Li Li Fe Fe Li, ×4, 25.80, +60.6
Li Li Fe Li Li Li Fe Li Li Li Fe Fe, ×4, 26.28, +55.8
Fe Li Li Li Li Fe Li Li Li Fe Li Fe, ×4, 26.60, +62.7
Li Li Fe Li Fe Li Li Li Li Fe Li Fe, P-1, ×2, 25.62, +49.4
Li Li Fe Li Li Fe Li Li Li Fe Fe Li, P-1, ×2, 25.49, +27.5
Li Li Li Li Li Fe Fe Fe Li Fe Li Li, ×4, 27.35, +73.0
Li Li Fe Li Li Li Fe Li Li Fe Li Fe, ×4, 25.84, +67.5
Li Li Li Li Li Li Li Fe Li Fe Fe Fe, ×4, 25.74, +65.8
Fe Li Li Fe Li Li Fe Li Li Li Fe Li, ×4, 25.80, +60.7
Li Li Fe Fe Li Fe Li Li Li Fe Li Li, ×4, 25.52, +29.7
Li Fe Fe Li Li Li Li Li Li Fe Li Fe, ×4, 26.39, +69.9

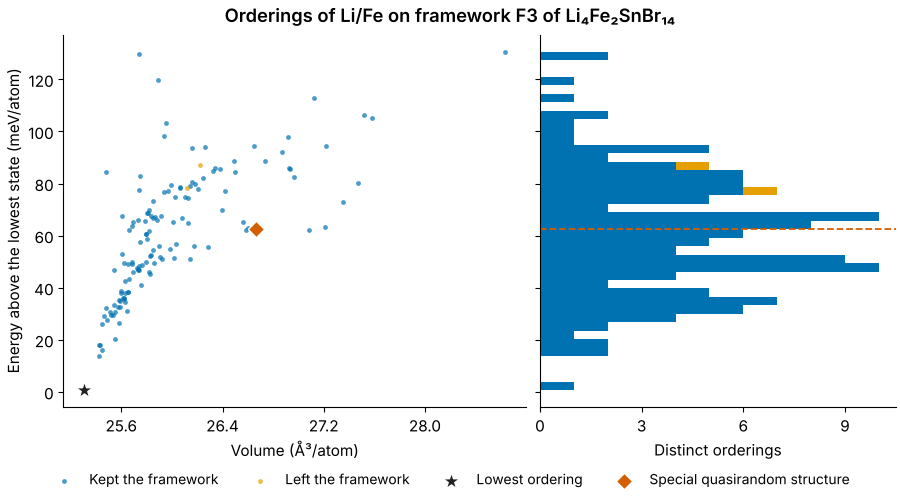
The 135 distinct orderings of Li/Fe in the 42-atom cell of framework F3 lie from +0.7 to +130.7 meV/atom once relaxed. The special quasirandom structure lies at +62.7. The mean over all arrangements is +61.4. In 2 the atoms left the framework.
